# Phonon polaritons: LiSn2Pd2Cl9, polymorph S1

The nominal charges in LiSn2Pd2Cl9 are Li +1, Sn +2, Pd +2 and Cl -1.

The modes are from r²SCAN+rVV10, and the response to a field from r²SCAN, in our DFT code.

Light and a polar vibration of the same frequency mix into a phonon polariton. Its wave vector is k = 2πν√ε(ν), where ε(ν) is ε∞ plus each mode's S/(ν₀² − ν²). The strengths S follow from the Born charges and the modes, and are printed in the log of the infrared spectrum.

With ε∞ of 3.464, 4.127 and 3.717 along x, y and z, and without damping, these give the following. A dash marks a negative permittivity, at which no wave travels. Only the diagonal is used, which is approximate in a crystal of this low symmetry.

| cm⁻¹ | ε xx | ε yy | ε zz | k/2π along x, y, z's fields (cm⁻¹) |
| --- | --- | --- | --- | --- |
| 5.4 | 4.50 | 8.61 | 5.88 | 11 16 13 |
| 10.4 | 4.50 | 8.65 | 5.90 | 22 31 25 |
| 15.4 | 4.51 | 8.72 | 5.92 | 33 45 37 |
| 20.4 | 4.53 | 8.81 | 5.95 | 43 61 50 |
| 25.4 | 4.55 | 8.95 | 6.01 | 54 76 62 |
| 30.4 | 4.61 | 9.16 | 6.17 | 65 92 75 |
| 35.4 | 4.55 | 9.46 | 5.76 | 76 109 85 |
| 40.4 | 4.73 | 10.33 | 6.09 | 88 130 100 |
| 45.4 | 4.05 | 6.36 | 5.72 | 91 115 109 |
| 50.4 | 4.53 | 9.28 | 6.11 | 107 154 125 |
| 55.4 | 4.74 | 10.67 | 6.30 | 121 181 139 |
| 60.4 | 4.71 | 11.78 | 6.57 | 131 207 155 |
| 65.4 | 4.86 | 11.26 | 6.91 | 144 219 172 |
| 70.4 | 5.08 | 11.61 | 7.05 | 159 240 187 |
| 75.4 | 4.53 | 13.85 | 4.51 | 160 281 160 |
| 80.4 | 4.67 | 20.05 | 6.58 | 174 360 206 |
| 85.4 | 6.04 | 6.29 | 5.79 | 210 214 205 |
| 90.4 | 3.29 | 3.08 | 6.32 | 164 159 227 |
| 95.4 | 4.89 | 10.34 | 7.86 | 211 307 268 |
| 100.4 | 5.09 | 23.24 | 6.23 | 227 484 251 |
| 105.4 | 8.61 | 22.50 | 8.58 | 309 500 309 |
| 110.4 | 0.75 | -13.36 | 5.88 | 96 – 268 |
| 115.4 | 2.20 | 0.08 | 7.50 | 171 32 316 |
| 120.4 | 4.95 | 161.99 | 50.65 | 268 1532 857 |
| 125.4 | 3.64 | -4.38 | 2.15 | 239 – 184 |
| 130.4 | 4.08 | 0.60 | 5.25 | 263 101 299 |
| 135.4 | 3.82 | 2.88 | 4.45 | 265 230 286 |
| 140.4 | 4.15 | 5.00 | 5.91 | 286 314 341 |
| 145.4 | 9.54 | 57.33 | 38.52 | 449 1101 902 |
| 150.4 | -81.93 | -726.25 | -212.22 | – – – |
| 155.4 | 3.89 | 1.97 | 5.14 | 306 218 352 |
| 160.4 | 4.16 | 4.03 | 6.36 | 327 322 405 |
| 165.4 | 4.41 | 6.04 | 8.27 | 347 407 476 |
| 170.4 | 4.96 | 4.66 | 13.12 | 380 368 617 |
| 175.4 | 3.91 | 3.90 | -0.45 | 347 347 – |
| 180.4 | 4.47 | 6.08 | 4.13 | 381 445 367 |
| 185.4 | 5.01 | 8.42 | 6.52 | 415 538 473 |
| 190.4 | 6.65 | 4.72 | 11.00 | 491 414 632 |
| 195.4 | 1.31 | 23.74 | -6.24 | 223 952 – |
| 200.4 | 2.66 | -16.85 | 0.72 | 327 – 170 |
| 205.4 | 3.43 | -2.91 | 2.41 | 380 – 319 |
| 210.4 | 3.73 | 0.18 | 3.21 | 406 89 377 |
| 215.4 | 3.93 | 1.80 | 3.76 | 427 289 418 |
| 220.4 | 4.13 | 3.47 | 4.32 | 448 411 458 |
| 225.4 | 4.34 | -2.39 | 3.72 | 469 – 435 |
| 230.4 | 4.97 | 2.28 | 5.14 | 514 348 522 |
| 235.4 | -3.52 | 2.29 | -2.86 | – 357 – |
| 240.4 | 3.30 | 3.57 | 3.94 | 437 454 477 |
| 245.4 | 3.74 | 4.19 | 4.56 | 474 502 524 |
| 250.4 | 3.93 | 4.92 | 4.98 | 497 555 559 |
| 255.4 | 4.07 | 6.04 | 5.43 | 515 628 595 |
| 260.4 | 4.18 | 8.80 | 6.20 | 532 772 649 |
| 265.4 | 4.29 | 98.12 | 23.99 | 550 2629 1300 |
| 270.4 | 4.38 | -1.25 | 4.72 | 566 – 587 |
| 275.4 | 4.49 | -1.23 | 5.55 | 583 – 649 |
| 280.4 | 4.72 | 2.23 | 6.49 | 609 419 714 |
| 285.4 | 4.66 | 3.23 | 7.12 | 616 513 762 |
| 290.4 | 4.84 | 4.15 | 8.29 | 639 591 836 |
| 295.4 | 5.03 | 5.40 | 10.32 | 663 686 949 |
| 300.4 | 5.35 | 8.56 | 15.64 | 695 879 1188 |
| 305.4 | 5.06 | 3.86 | 25.53 | 687 600 1543 |
| 310.4 | 5.51 | -2.48 | -10.54 | 728 – – |
| 315.4 | 6.30 | 2.48 | 0.64 | 792 497 252 |
| 320.4 | 4.37 | -78.18 | -1.24 | 670 – – |
| 325.4 | 9.61 | 0.63 | 329.77 | 1009 258 5909 |
| 330.4 | 7.57 | 1.29 | -3.86 | 909 375 – |
| 335.4 | 10.22 | 2.44 | 1.51 | 1072 524 413 |
| 340.4 | 7.05 | 0.81 | -2.95 | 904 306 – |
| 345.4 | 18.17 | 2.35 | 1.91 | 1472 530 477 |
| 350.4 | -79.79 | -0.28 | -6.82 | – – – |
| 355.4 | -2.62 | 2.68 | 8.19 | – 582 1017 |
| 360.4 | -4.72 | 1.98 | -2.53 | – 507 – |
| 365.4 | -1.68 | 2.32 | -0.28 | – 557 – |
| 370.4 | -0.37 | 2.51 | 0.52 | – 586 267 |
| 375.4 | 0.40 | 2.64 | 0.99 | 237 609 373 |
| 380.4 | 0.91 | 2.74 | 1.31 | 362 630 435 |
| 385.4 | 1.27 | 2.83 | 1.55 | 435 648 480 |
| 390.4 | 1.54 | 2.90 | 1.74 | 485 665 516 |
| 395.4 | 1.76 | 2.97 | 1.90 | 524 681 545 |
| 400.4 | 1.93 | 3.03 | 2.04 | 556 696 571 |
| 405.4 | 2.07 | 3.08 | 2.15 | 583 711 595 |
| 410.4 | 2.19 | 3.12 | 2.25 | 607 725 616 |
| 415.4 | 2.29 | 3.17 | 2.34 | 628 739 635 |
| 420.4 | 2.38 | 3.21 | 2.41 | 648 753 653 |
| 425.4 | 2.45 | 3.24 | 2.48 | 666 766 670 |
| 430.4 | 2.52 | 3.28 | 2.55 | 683 779 687 |
| 435.4 | 2.57 | 3.31 | 2.60 | 699 792 703 |
| 440.4 | 2.63 | 3.34 | 2.66 | 714 805 718 |
| 445.4 | 2.67 | 3.37 | 2.70 | 728 817 732 |
| 450.4 | 2.71 | 3.39 | 2.75 | 742 830 746 |
| 455.4 | 2.75 | 3.42 | 2.79 | 755 842 760 |
| 460.4 | 2.79 | 3.44 | 2.82 | 769 854 774 |
| 465.4 | 2.82 | 3.46 | 2.86 | 781 866 787 |
| 470.4 | 2.85 | 3.48 | 2.89 | 794 878 800 |

Where some of the whole tensor's principal values are negative and others positive the crystal is hyperbolic, and guides light on cones. These are the ranges over which the number of negative values stays the same, leaving out those narrower than 3 cm⁻¹:

| From (cm⁻¹) | To (cm⁻¹) | Signs |
| --- | --- | --- |
| 108 | 114 | one principal value negative |
| 123 | 131 | one principal value negative |
| 150 | 154 | one principal value negative |
| 172 | 176 | one principal value negative |
| 193 | 198 | one principal value negative |
| 200 | 210 | one principal value negative |
| 266 | 273 | one principal value negative |
| 304 | 307 | one principal value negative |
| 310 | 316 | one principal value negative |
| 320 | 325 | one principal value negative |
| 326 | 334 | one principal value negative |
| 339 | 349 | one principal value negative |
| 350 | 357 | one principal value negative |
| 359 | 377 | one principal value negative |

A flat face binds a surface polariton near where ε rises through −1, and a small sphere resonates where it rises through −2. Taking each axis as if it were isotropic, and leaving out crossings that lie within 1 cm⁻¹ of a mode with strength along that axis:

| Axis | ε = −1 (cm⁻¹) | ε = −2 (cm⁻¹) |
| --- | --- | --- |
| x | 110, 194, 356, 368 | 109, 194, 355, 365 |
| y | 83, 112, 128, 153, 208, 226, 271, 275, 311, 324 | 83, 112, 127, 152, 206, 225, 270, 311, 323 |
| z | 124, 175, 314, 333, 342, 352, 363 | 124, 175, 197, 313, 332, 341, 351, 361 |

With a break of under 0.5 cm⁻¹ taken as none, the widest band in which ε is under −1 is 356.7–367.6 cm⁻¹ along x, 197.9–207.9 cm⁻¹ along y and 325.5–332.8 cm⁻¹ along z. Such a band can end within 1 cm⁻¹ of a mode, and so at a crossing that the table leaves out.

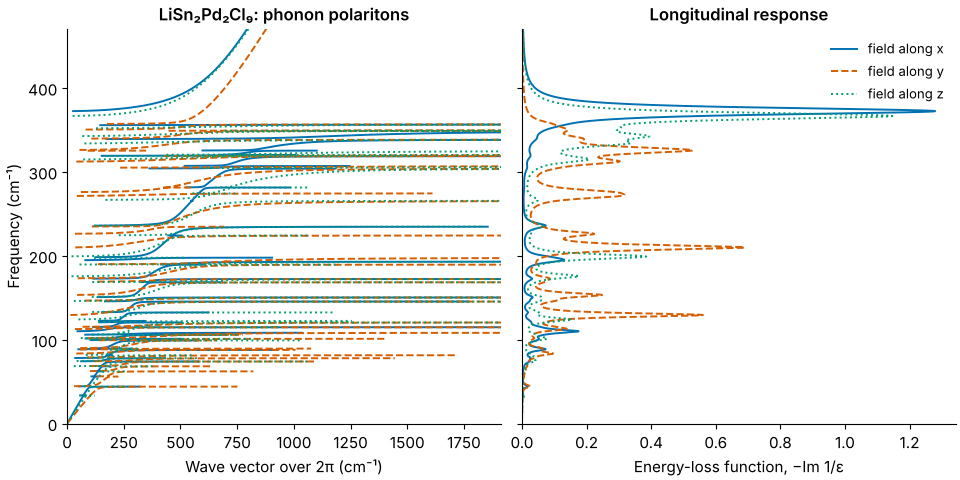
Left: the dispersion of light in polymorph S1 of LiSn2Pd2Cl9, without damping, for a field along each Cartesian axis. No wave travels where a curve is missing. Right: the energy-loss function with the assumed widths, which peaks at the longitudinal frequencies.

The widest ranges over which it is hyperbolic without a break, on a grid with steps of 0.08 cm⁻¹, are 349–377, 193–210 and 320–334 cm⁻¹.
